# Local structure and the atoms' vibrations: Sr3Sn2Mo7O28, polymorph F1

The nominal charges in Sr3Sn2Mo7O28 are Sr +2, Sn +4, Mo +6 and O -2.

The phonons here are calculated in the learned interatomic potential that was used for the structure search.

Total scattering and X-ray absorption fine structure see distances between atoms, blurred by vibration. Neighbours tend to move together, so the blur is less than their separate motions would give. For two atoms joined by the unit vector d, the mean square relative displacement is σ² = d·U₁·d + d·U₂·d − 2⟨(d·u₁)(d·u₂)⟩, where U is an atom's own mean square displacement and the last term is summed over all the phonons with their phases.

Polymorph F1 is an ensemble of orderings. This covers ordering F1-1 (P1, 40 atoms) and ordering F1-2 (P1, 40 atoms), which stand for 83% and 17% of its weight at 300 K, each for itself and for any uncalculated orderings that are assigned to it.

## Ordering F1-1

The phonons are the learned potential's, from a supercell of 3440 atoms and a mesh of 8×8×6 wave vectors. Distances are those of its static structure, with no thermal expansion.

### Near contacts

Each row is a set of contacts that symmetry makes equal, in the first shell of its two elements. Two elements are listed if their shortest distance is within 1.25 times the larger of their nearest-neighbour distances. A shell ends at the widest gap in their distances that begins within 1.35 times the shortest. σ² is in Å². The last column is the share of the two atoms' separate motion at 300 K that their moving together removes.

| Pair | Length (Å) | In the primitive cell | σ² at 20 K | σ² at 100 K | σ² at 200 K | σ² at 300 K | σ² at 450 K | σ² at 600 K | Correlation |
| --- | --- | --- | --- | --- | --- | --- | --- | --- | --- |
| Sr–O | 2.417 | 1 | 0.0031 | 0.0033 | 0.0041 | 0.0052 | 0.0071 | 0.0091 | 54% |
| Sr–O | 2.429 | 1 | 0.0030 | 0.0033 | 0.0044 | 0.0057 | 0.0079 | 0.0102 | 60% |
| Sr–O | 2.443 | 1 | 0.0028 | 0.0032 | 0.0044 | 0.0058 | 0.0080 | 0.0104 | 59% |
| Sr–O | 2.448 | 1 | 0.0029 | 0.0033 | 0.0043 | 0.0055 | 0.0076 | 0.0098 | 51% |
| Sr–O | 2.460 | 1 | 0.0032 | 0.0036 | 0.0048 | 0.0063 | 0.0087 | 0.0113 | 47% |
| Sr–O | 2.476 | 1 | 0.0035 | 0.0039 | 0.0052 | 0.0069 | 0.0096 | 0.0125 | 49% |
| Sr–O | 2.483 | 1 | 0.0033 | 0.0038 | 0.0053 | 0.0070 | 0.0098 | 0.0127 | 50% |
| Sr–O | 2.483 | 1 | 0.0033 | 0.0038 | 0.0052 | 0.0069 | 0.0097 | 0.0126 | 49% |
| Sr–O | 2.503 | 1 | 0.0037 | 0.0042 | 0.0058 | 0.0077 | 0.0109 | 0.0141 | 59% |
| Sr–O | 2.504 | 1 | 0.0035 | 0.0040 | 0.0056 | 0.0074 | 0.0105 | 0.0136 | 51% |
| Sr–O | 2.538 | 1 | 0.0043 | 0.0048 | 0.0064 | 0.0085 | 0.0120 | 0.0157 | 43% |
| Sr–O | 2.544 | 1 | 0.0040 | 0.0044 | 0.0059 | 0.0077 | 0.0108 | 0.0141 | 46% |
| Sr–O | 2.547 | 1 | 0.0039 | 0.0046 | 0.0066 | 0.0089 | 0.0127 | 0.0165 | 49% |
| Sr–O | 2.568 | 1 | 0.0041 | 0.0046 | 0.0062 | 0.0083 | 0.0116 | 0.0151 | 38% |
| Sr–O | 2.611 | 1 | 0.0050 | 0.0062 | 0.0093 | 0.0128 | 0.0184 | 0.0242 | 41% |
| Sr–O | 2.665 | 1 | 0.0051 | 0.0061 | 0.0088 | 0.0121 | 0.0174 | 0.0228 | 33% |
| Sr–O | 2.665 | 1 | 0.0049 | 0.0061 | 0.0092 | 0.0127 | 0.0183 | 0.0240 | 29% |
| Sr–O | 2.691 | 1 | 0.0040 | 0.0061 | 0.0100 | 0.0143 | 0.0207 | 0.0273 | 21% |
| Sr–O | 2.749 | 1 | 0.0060 | 0.0076 | 0.0116 | 0.0163 | 0.0237 | 0.0312 | 24% |
| Sr–O | 2.803 | 1 | 0.0058 | 0.0071 | 0.0106 | 0.0147 | 0.0213 | 0.0280 | 17% |
| Sr–O | 2.841 | 1 | 0.0059 | 0.0084 | 0.0134 | 0.0190 | 0.0277 | 0.0366 | 5% |
| Sr–O | 2.886 | 1 | 0.0064 | 0.0085 | 0.0134 | 0.0189 | 0.0276 | 0.0364 | 3% |
| Sr–O | 2.927 | 1 | 0.0058 | 0.0077 | 0.0119 | 0.0168 | 0.0244 | 0.0321 | 2% |
| Sr–O | 2.939 | 1 | 0.0066 | 0.0096 | 0.0157 | 0.0225 | 0.0329 | 0.0435 | 4% |
| Sr–O | 2.943 | 1 | 0.0061 | 0.0085 | 0.0136 | 0.0192 | 0.0281 | 0.0370 | −3% |
| Sr–O | 2.992 | 1 | 0.0064 | 0.0089 | 0.0144 | 0.0205 | 0.0299 | 0.0395 | −3% |
| Mo–O | 1.710 | 1 | 0.0013 | 0.0013 | 0.0014 | 0.0014 | 0.0015 | 0.0017 | 85% |
| Mo–O | 1.710 | 1 | 0.0013 | 0.0013 | 0.0013 | 0.0013 | 0.0014 | 0.0016 | 90% |
| Mo–O | 1.722 | 1 | 0.0014 | 0.0014 | 0.0014 | 0.0014 | 0.0016 | 0.0018 | 86% |
| Mo–O | 1.728 | 1 | 0.0014 | 0.0014 | 0.0014 | 0.0015 | 0.0017 | 0.0019 | 85% |
| Mo–O | 1.729 | 1 | 0.0014 | 0.0014 | 0.0014 | 0.0014 | 0.0016 | 0.0018 | 87% |
| Mo–O | 1.730 | 1 | 0.0014 | 0.0014 | 0.0014 | 0.0014 | 0.0016 | 0.0018 | 85% |
| Mo–O | 1.737 | 1 | 0.0014 | 0.0014 | 0.0014 | 0.0014 | 0.0016 | 0.0018 | 89% |
| Mo–O | 1.738 | 1 | 0.0014 | 0.0014 | 0.0014 | 0.0015 | 0.0016 | 0.0019 | 86% |
| Mo–O | 1.752 | 1 | 0.0015 | 0.0015 | 0.0015 | 0.0016 | 0.0018 | 0.0020 | 84% |
| Mo–O | 1.754 | 1 | 0.0014 | 0.0015 | 0.0015 | 0.0015 | 0.0017 | 0.0020 | 85% |
| Mo–O | 1.764 | 1 | 0.0015 | 0.0015 | 0.0016 | 0.0017 | 0.0019 | 0.0022 | 83% |
| Mo–O | 1.767 | 1 | 0.0015 | 0.0015 | 0.0015 | 0.0016 | 0.0019 | 0.0022 | 80% |
| Mo–O | 1.783 | 1 | 0.0016 | 0.0016 | 0.0016 | 0.0017 | 0.0020 | 0.0023 | 77% |
| Mo–O | 1.791 | 1 | 0.0017 | 0.0017 | 0.0018 | 0.0019 | 0.0022 | 0.0027 | 79% |
| Mo–O | 1.796 | 1 | 0.0015 | 0.0015 | 0.0015 | 0.0016 | 0.0018 | 0.0021 | 84% |
| Mo–O | 1.801 | 1 | 0.0016 | 0.0016 | 0.0017 | 0.0018 | 0.0021 | 0.0024 | 84% |
| Mo–O | 1.801 | 1 | 0.0017 | 0.0017 | 0.0017 | 0.0019 | 0.0022 | 0.0026 | 78% |
| Mo–O | 1.809 | 1 | 0.0017 | 0.0017 | 0.0018 | 0.0020 | 0.0023 | 0.0028 | 81% |
| Mo–O | 1.823 | 1 | 0.0017 | 0.0017 | 0.0018 | 0.0019 | 0.0023 | 0.0027 | 81% |
| Mo–O | 1.828 | 1 | 0.0016 | 0.0017 | 0.0017 | 0.0018 | 0.0021 | 0.0025 | 83% |
| Mo–O | 1.849 | 1 | 0.0019 | 0.0019 | 0.0021 | 0.0023 | 0.0029 | 0.0035 | 78% |
| Mo–O | 1.868 | 1 | 0.0019 | 0.0020 | 0.0021 | 0.0024 | 0.0030 | 0.0036 | 69% |
| Mo–O | 1.873 | 1 | 0.0019 | 0.0020 | 0.0021 | 0.0024 | 0.0029 | 0.0035 | 71% |
| Mo–O | 1.878 | 1 | 0.0021 | 0.0021 | 0.0023 | 0.0026 | 0.0033 | 0.0041 | 71% |
| Mo–O | 2.019 | 1 | 0.0025 | 0.0026 | 0.0031 | 0.0037 | 0.0049 | 0.0062 | 57% |
| Mo–O | 2.057 | 1 | 0.0027 | 0.0028 | 0.0034 | 0.0041 | 0.0055 | 0.0069 | 59% |
| Mo–O | 2.069 | 1 | 0.0025 | 0.0026 | 0.0031 | 0.0037 | 0.0048 | 0.0061 | 59% |
| Mo–O | 2.086 | 1 | 0.0029 | 0.0032 | 0.0040 | 0.0050 | 0.0068 | 0.0087 | 46% |
| Mo–O | 2.088 | 1 | 0.0029 | 0.0030 | 0.0036 | 0.0045 | 0.0060 | 0.0076 | 56% |
| Mo–O | 2.114 | 1 | 0.0028 | 0.0030 | 0.0036 | 0.0045 | 0.0061 | 0.0077 | 47% |
| Mo–O | 2.126 | 1 | 0.0028 | 0.0030 | 0.0037 | 0.0045 | 0.0061 | 0.0078 | 52% |
| Mo–O | 2.163 | 1 | 0.0030 | 0.0033 | 0.0042 | 0.0054 | 0.0074 | 0.0096 | 45% |
| Mo–O | 2.164 | 1 | 0.0032 | 0.0036 | 0.0046 | 0.0060 | 0.0083 | 0.0107 | 40% |
| Mo–O | 2.179 | 1 | 0.0034 | 0.0040 | 0.0053 | 0.0070 | 0.0098 | 0.0128 | 33% |
| Mo–O | 2.250 | 1 | 0.0029 | 0.0033 | 0.0044 | 0.0057 | 0.0079 | 0.0102 | 36% |
| Mo–O | 2.267 | 1 | 0.0028 | 0.0033 | 0.0044 | 0.0058 | 0.0081 | 0.0104 | 42% |
| Mo–O | 2.277 | 1 | 0.0034 | 0.0038 | 0.0051 | 0.0066 | 0.0092 | 0.0120 | 37% |
| Mo–O | 2.280 | 1 | 0.0037 | 0.0042 | 0.0057 | 0.0076 | 0.0107 | 0.0139 | 27% |
| Mo–O | 2.281 | 1 | 0.0034 | 0.0038 | 0.0049 | 0.0064 | 0.0089 | 0.0115 | 38% |
| Mo–O | 2.302 | 1 | 0.0033 | 0.0037 | 0.0048 | 0.0063 | 0.0088 | 0.0114 | 41% |
| Sn–O | 2.010 | 1 | 0.0021 | 0.0021 | 0.0023 | 0.0027 | 0.0034 | 0.0042 | 66% |
| Sn–O | 2.013 | 1 | 0.0020 | 0.0021 | 0.0024 | 0.0028 | 0.0035 | 0.0044 | 70% |
| Sn–O | 2.039 | 1 | 0.0023 | 0.0023 | 0.0026 | 0.0031 | 0.0040 | 0.0050 | 66% |
| Sn–O | 2.048 | 1 | 0.0022 | 0.0023 | 0.0028 | 0.0034 | 0.0044 | 0.0056 | 66% |
| Sn–O | 2.053 | 1 | 0.0024 | 0.0025 | 0.0028 | 0.0033 | 0.0043 | 0.0053 | 64% |
| Sn–O | 2.054 | 1 | 0.0025 | 0.0025 | 0.0028 | 0.0034 | 0.0044 | 0.0055 | 65% |
| Sn–O | 2.075 | 1 | 0.0024 | 0.0025 | 0.0029 | 0.0035 | 0.0046 | 0.0057 | 61% |
| Sn–O | 2.077 | 1 | 0.0024 | 0.0025 | 0.0030 | 0.0036 | 0.0048 | 0.0061 | 57% |
| Sn–O | 2.082 | 1 | 0.0025 | 0.0026 | 0.0029 | 0.0035 | 0.0046 | 0.0057 | 63% |
| Sn–O | 2.084 | 1 | 0.0024 | 0.0025 | 0.0030 | 0.0037 | 0.0049 | 0.0062 | 63% |
| Sn–O | 2.087 | 1 | 0.0026 | 0.0027 | 0.0033 | 0.0041 | 0.0054 | 0.0069 | 60% |
| Sn–O | 2.140 | 1 | 0.0028 | 0.0031 | 0.0041 | 0.0053 | 0.0073 | 0.0094 | 49% |

Where a shell is narrow, a measurement sees its thermal σ² and the static variance of its lengths added together. By kind, and split at any gap of over 0.2 Å, these are:

| Pair | Contacts in the primitive cell | Mean length (Å) | Static variance (Å²) | Thermal σ² at 20 K (Å²) | At 300 K | Range of lengths (Å) | Range of σ² at 300 K |
| --- | --- | --- | --- | --- | --- | --- | --- |
| Sr–O | 26 | 2.637 | 0.0339 | 0.0045 | 0.0115 | 2.417 to 2.992 | 0.0052 to 0.0225 |
| Mo–O | 40 | 1.937 | 0.0413 | 0.0021 | 0.0032 | 1.710 to 2.302 | 0.0013 to 0.0076 |
| Sn–O | 12 | 2.063 | 0.0012 | 0.0024 | 0.0035 | 2.010 to 2.140 | 0.0027 to 0.0053 |

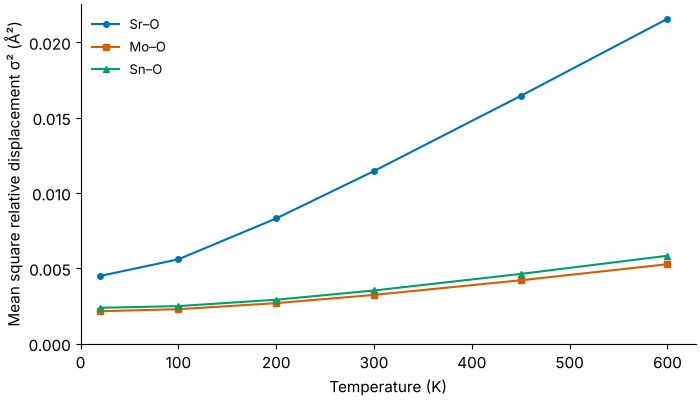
The mean σ² of each kind of near contact in ordering F1-1. A stiff bond has a small value that rises slowly.

### Pair distribution

Every pair within 13.5 Å adds a Gaussian of variance σ² at its distance. With ρᵢⱼ(r) the pairs of two elements per Å and per atom, each counted from both of its atoms, ρ the atoms per Å³ and w an element's weight, G(r) = Σ wᵢ·wⱼ·ρᵢⱼ(r)/(⟨w⟩²·r) − 4πr·ρ. Here ρ = 1/12.779. For X-rays w is taken as the atomic number, and for neutrons it is the natural element's scattering length in pymatgen's table. At 300 K, in 1/Å²:

| r (Å) | X-rays | neutrons |
| --- | --- | --- |
| 1.20 | −1.18 | −1.18 |
| 1.30 | −1.28 | −1.28 |
| 1.40 | −1.38 | −1.38 |
| 1.50 | −1.48 | −1.48 |
| 1.60 | −1.56 | −1.56 |
| 1.70 | 0.83 | 0.96 |
| 1.80 | 1.60 | 1.78 |
| 1.90 | −0.86 | −0.83 |
| 2.00 | 0.09 | −0.14 |
| 2.10 | 0.77 | 0.53 |
| 2.20 | −0.91 | −0.90 |
| 2.30 | −1.38 | −1.28 |
| 2.40 | −1.30 | −0.87 |
| 2.50 | −1.11 | −0.18 |
| 2.60 | −1.27 | 0.85 |
| 2.70 | −1.22 | 2.44 |
| 2.80 | −1.36 | 2.40 |
| 2.90 | −1.76 | 0.93 |
| 3.00 | −2.08 | −0.19 |
| 3.10 | −2.29 | −0.95 |
| 3.20 | −1.40 | −1.14 |
| 3.30 | −0.33 | −0.97 |
| 3.40 | −0.39 | −0.94 |
| 3.50 | 0.39 | −0.63 |
| 3.60 | 2.12 | −0.26 |
| 3.70 | 6.37 | 0.75 |
| 3.80 | 3.94 | 0.52 |
| 3.90 | 2.99 | 0.42 |
| 4.00 | 2.89 | 0.41 |
| 4.10 | 1.49 | 0.12 |
| 4.20 | 0.24 | −0.24 |
| 4.30 | −0.37 | −0.38 |
| 4.40 | −0.53 | −0.45 |
| 4.50 | −0.85 | −0.50 |
| 4.60 | −0.32 | −0.07 |
| 4.70 | 0.97 | 0.83 |
| 4.80 | 0.87 | 1.34 |
| 4.90 | 0.18 | 1.29 |
| 5.00 | −0.71 | 0.77 |
| 5.10 | −1.70 | 0.23 |
| 5.20 | −2.23 | −0.10 |
| 5.30 | −2.47 | −0.44 |
| 5.40 | −2.17 | −0.62 |
| 5.50 | −1.41 | −0.58 |
| 5.60 | −0.53 | −0.26 |
| 5.70 | 0.37 | 0.02 |
| 5.80 | 1.23 | 0.41 |
| 5.90 | 1.12 | 0.52 |
| 6.00 | 0.11 | 0.19 |
| 6.10 | −0.84 | −0.34 |
| 6.20 | −1.24 | −0.94 |
| 6.30 | −1.11 | −1.28 |
| 6.40 | −0.77 | −1.37 |
| 6.50 | −0.59 | −1.24 |
| 6.60 | −0.44 | −0.96 |
| 6.70 | −0.04 | −0.70 |
| 6.80 | 0.59 | −0.36 |
| 6.90 | 0.28 | 0.01 |
| 7.00 | −0.29 | 0.47 |
| 7.10 | 0.04 | 1.05 |
| 7.20 | 0.41 | 1.42 |
| 7.30 | 1.79 | 1.83 |
| 7.40 | 3.76 | 2.28 |
| 7.50 | 2.41 | 1.59 |
| 7.60 | 0.65 | 0.45 |
| 7.70 | 0.43 | −0.23 |
| 7.80 | 0.74 | −0.40 |
| 7.90 | 0.74 | −0.42 |
| 8.00 | 0.36 | −0.59 |

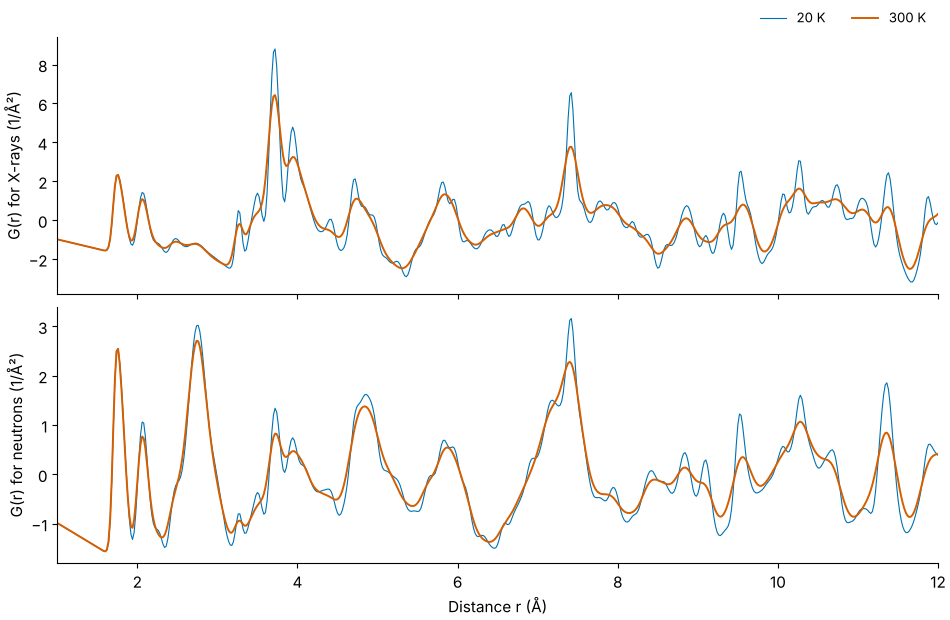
The reduced pair distribution function of ordering F1-1 at 20 and 300 K, weighted for X-rays and for neutrons. The peaks' widths come from harmonic vibration alone, with no instrument's blur.

### Kinetic energies and isotopes

An atom's kinetic energy K is half of its share of every mode's energy, and its mean force constant is its mass times its mean square angular frequency. K exceeds the classical 3kT/2 by an amount that, when hot, goes as the force constant over the mass, so among one element's sites the stiffest draws the heavy isotopes most. Modes too soft to count elsewhere are given their classical energy here. For a nominal isotope one unit heavier than the element's mean mass m, whether or not it has one, ln β = (K/kT − 3/2)/(m + 1), to first order in the mass. For the first site below at 300 K that is (56.274/25.852 − 1.5)/(16.00 + 1) = 39.81×10⁻³. Between two phases at equilibrium the difference of their 1000 ln β is the vibrational part of the fractionation, per thousand. In the heaviest elements the nucleus's size matters more.

| Element | Atoms | Nearest neighbour (Å) | K at 20 K (meV) | K at 300 K | K at 600 K | Force constant (N/m) | 1000 ln β at 300 K | At 600 K |
| --- | --- | --- | --- | --- | --- | --- | --- | --- |
| O | 1 | 1.754 | 41.726 | 56.274 | 87.573 | 269 | 39.81 | 11.40 |
| O | 1 | 1.710 | 44.650 | 58.320 | 88.891 | 307 | 44.47 | 12.90 |
| O | 1 | 1.849 | 40.514 | 54.117 | 86.024 | 224 | 34.91 | 9.63 |
| O | 1 | 1.737 | 43.109 | 57.277 | 88.228 | 288 | 42.09 | 12.14 |
| O | 1 | 2.010 | 44.019 | 55.830 | 86.898 | 246 | 38.80 | 10.63 |
| O | 1 | 1.783 | 43.769 | 56.674 | 87.659 | 270 | 40.72 | 11.49 |
| O | 1 | 1.722 | 42.119 | 56.827 | 88.000 | 282 | 41.07 | 11.88 |
| O | 1 | 1.791 | 42.879 | 55.832 | 87.094 | 253 | 38.81 | 10.85 |
| O | 1 | 1.752 | 41.656 | 55.994 | 87.372 | 263 | 39.18 | 11.17 |
| O | 1 | 1.796 | 40.934 | 55.859 | 87.354 | 264 | 38.87 | 11.15 |
| O | 1 | 1.878 | 43.070 | 55.344 | 86.661 | 240 | 37.70 | 10.36 |
| O | 1 | 1.767 | 44.925 | 57.630 | 88.281 | 287 | 42.90 | 12.20 |
| O | 1 | 2.039 | 42.239 | 54.417 | 86.042 | 222 | 35.59 | 9.65 |
| O | 1 | 1.809 | 42.114 | 55.759 | 87.103 | 254 | 38.64 | 10.86 |
| O | 1 | 1.729 | 40.981 | 56.320 | 87.702 | 274 | 39.92 | 11.54 |
| O | 1 | 1.868 | 43.335 | 55.576 | 86.805 | 244 | 38.22 | 10.52 |
| O | 1 | 1.728 | 43.759 | 57.262 | 88.156 | 285 | 42.06 | 12.06 |
| O | 1 | 1.710 | 40.786 | 57.164 | 88.414 | 296 | 41.84 | 12.35 |
| O | 1 | 1.764 | 42.609 | 56.326 | 87.515 | 266 | 39.93 | 11.33 |
| O | 1 | 2.019 | 42.470 | 54.395 | 86.007 | 221 | 35.54 | 9.62 |
| O | 1 | 1.738 | 41.952 | 56.415 | 87.671 | 272 | 40.13 | 11.51 |
| O | 1 | 2.054 | 40.913 | 53.345 | 85.399 | 205 | 33.15 | 8.92 |
| O | 1 | 1.730 | 41.739 | 56.704 | 87.943 | 281 | 40.79 | 11.82 |
| O | 1 | 1.801 | 41.159 | 54.937 | 86.572 | 239 | 36.77 | 10.26 |
| O | 1 | 1.801 | 42.019 | 55.598 | 87.010 | 252 | 38.28 | 10.76 |
| O | 1 | 1.828 | 39.412 | 53.967 | 86.067 | 226 | 34.56 | 9.68 |
| O | 1 | 1.873 | 44.695 | 56.270 | 87.180 | 254 | 39.80 | 10.95 |
| O | 1 | 1.823 | 42.750 | 56.249 | 87.408 | 263 | 39.76 | 11.21 |
| Sr | 1 | 2.417 | 12.704 | 40.446 | 78.406 | 119 | 0.73 | 0.19 |
| Sr | 1 | 2.443 | 13.019 | 40.480 | 78.422 | 121 | 0.74 | 0.19 |
| Sr | 1 | 2.448 | 11.927 | 40.263 | 78.311 | 106 | 0.65 | 0.16 |
| Mo | 1 | 1.728 | 27.009 | 47.474 | 82.387 | 768 | 3.47 | 0.96 |
| Mo | 1 | 1.783 | 27.528 | 47.495 | 82.345 | 757 | 3.48 | 0.96 |
| Mo | 1 | 1.738 | 26.456 | 47.406 | 82.362 | 765 | 3.44 | 0.96 |
| Mo | 1 | 1.710 | 27.833 | 49.119 | 83.473 | 954 | 4.13 | 1.18 |
| Mo | 1 | 1.729 | 26.711 | 47.802 | 82.615 | 808 | 3.60 | 1.01 |
| Mo | 1 | 1.710 | 26.113 | 47.192 | 82.248 | 748 | 3.36 | 0.94 |
| Mo | 1 | 1.722 | 26.446 | 47.603 | 82.520 | 794 | 3.52 | 0.99 |
| Sn | 1 | 2.013 | 18.947 | 42.656 | 79.572 | 385 | 1.25 | 0.33 |
| Sn | 1 | 2.010 | 18.152 | 42.338 | 79.405 | 353 | 1.15 | 0.30 |

## Ordering F1-2

The phonons are the learned potential's, from a supercell of 3240 atoms and a mesh of 8×8×6 wave vectors. Distances are those of its static structure, with no thermal expansion.

### Near contacts

Each row is a set of contacts that symmetry makes equal, in the first shell of its two elements. Two elements are listed if their shortest distance is within 1.25 times the larger of their nearest-neighbour distances. A shell ends at the widest gap in their distances that begins within 1.35 times the shortest. σ² is in Å². The last column is the share of the two atoms' separate motion at 300 K that their moving together removes.

| Pair | Length (Å) | In the primitive cell | σ² at 20 K | σ² at 100 K | σ² at 200 K | σ² at 300 K | σ² at 450 K | σ² at 600 K | Correlation |
| --- | --- | --- | --- | --- | --- | --- | --- | --- | --- |
| Sr–O | 2.369 | 1 | 0.0029 | 0.0031 | 0.0038 | 0.0048 | 0.0064 | 0.0082 | 62% |
| Sr–O | 2.443 | 1 | 0.0031 | 0.0034 | 0.0044 | 0.0056 | 0.0077 | 0.0099 | 50% |
| Sr–O | 2.447 | 1 | 0.0030 | 0.0034 | 0.0047 | 0.0063 | 0.0087 | 0.0113 | 64% |
| Sr–O | 2.449 | 1 | 0.0032 | 0.0037 | 0.0050 | 0.0065 | 0.0091 | 0.0117 | 50% |
| Sr–O | 2.454 | 1 | 0.0033 | 0.0037 | 0.0049 | 0.0065 | 0.0090 | 0.0117 | 64% |
| Sr–O | 2.470 | 1 | 0.0035 | 0.0038 | 0.0046 | 0.0059 | 0.0081 | 0.0105 | 49% |
| Sr–O | 2.486 | 1 | 0.0032 | 0.0038 | 0.0055 | 0.0074 | 0.0105 | 0.0136 | 58% |
| Sr–O | 2.493 | 1 | 0.0031 | 0.0036 | 0.0051 | 0.0068 | 0.0095 | 0.0123 | 50% |
| Sr–O | 2.497 | 1 | 0.0037 | 0.0042 | 0.0057 | 0.0076 | 0.0107 | 0.0140 | 55% |
| Sr–O | 2.519 | 1 | 0.0036 | 0.0041 | 0.0056 | 0.0076 | 0.0106 | 0.0138 | 49% |
| Sr–O | 2.532 | 1 | 0.0039 | 0.0043 | 0.0057 | 0.0075 | 0.0105 | 0.0137 | 43% |
| Sr–O | 2.537 | 1 | 0.0033 | 0.0040 | 0.0059 | 0.0080 | 0.0113 | 0.0148 | 46% |
| Sr–O | 2.560 | 1 | 0.0039 | 0.0048 | 0.0069 | 0.0094 | 0.0133 | 0.0174 | 35% |
| Sr–O | 2.561 | 1 | 0.0042 | 0.0050 | 0.0072 | 0.0097 | 0.0139 | 0.0181 | 45% |
| Sr–O | 2.572 | 1 | 0.0043 | 0.0049 | 0.0067 | 0.0091 | 0.0128 | 0.0167 | 38% |
| Sr–O | 2.583 | 1 | 0.0044 | 0.0050 | 0.0069 | 0.0093 | 0.0131 | 0.0171 | 42% |
| Sr–O | 2.631 | 1 | 0.0044 | 0.0052 | 0.0073 | 0.0099 | 0.0141 | 0.0184 | 34% |
| Sr–O | 2.684 | 1 | 0.0052 | 0.0065 | 0.0096 | 0.0133 | 0.0192 | 0.0252 | 30% |
| Sr–O | 2.689 | 1 | 0.0052 | 0.0060 | 0.0087 | 0.0120 | 0.0172 | 0.0225 | 24% |
| Sr–O | 2.790 | 1 | 0.0052 | 0.0067 | 0.0102 | 0.0142 | 0.0206 | 0.0270 | 15% |
| Sr–O | 2.860 | 1 | 0.0072 | 0.0103 | 0.0170 | 0.0243 | 0.0357 | 0.0472 | 9% |
| Sr–O | 2.871 | 1 | 0.0076 | 0.0117 | 0.0198 | 0.0285 | 0.0420 | 0.0556 | −6% |
| Sr–O | 2.926 | 1 | 0.0083 | 0.0131 | 0.0226 | 0.0327 | 0.0482 | 0.0639 | 0% |
| Sr–O | 3.058 | 1 | 0.0075 | 0.0103 | 0.0169 | 0.0242 | 0.0355 | 0.0469 | −3% |
| Sr–O | 3.070 | 1 | 0.0070 | 0.0104 | 0.0173 | 0.0248 | 0.0364 | 0.0482 | −1% |
| Sr–O | 3.088 | 1 | 0.0065 | 0.0090 | 0.0146 | 0.0207 | 0.0303 | 0.0400 | −6% |
| Sr–O | 3.106 | 1 | 0.0071 | 0.0102 | 0.0167 | 0.0239 | 0.0350 | 0.0463 | −6% |
| Sr–O | 3.119 | 1 | 0.0072 | 0.0111 | 0.0187 | 0.0268 | 0.0395 | 0.0523 | −2% |
| Mo–O | 1.685 | 1 | 0.0012 | 0.0012 | 0.0012 | 0.0013 | 0.0014 | 0.0015 | 91% |
| Mo–O | 1.721 | 1 | 0.0013 | 0.0013 | 0.0013 | 0.0014 | 0.0015 | 0.0017 | 90% |
| Mo–O | 1.723 | 1 | 0.0014 | 0.0014 | 0.0014 | 0.0015 | 0.0016 | 0.0019 | 85% |
| Mo–O | 1.729 | 1 | 0.0014 | 0.0014 | 0.0014 | 0.0014 | 0.0016 | 0.0018 | 86% |
| Mo–O | 1.733 | 1 | 0.0014 | 0.0014 | 0.0014 | 0.0015 | 0.0016 | 0.0019 | 86% |
| Mo–O | 1.734 | 1 | 0.0014 | 0.0014 | 0.0014 | 0.0014 | 0.0016 | 0.0018 | 86% |
| Mo–O | 1.739 | 1 | 0.0014 | 0.0014 | 0.0014 | 0.0015 | 0.0016 | 0.0019 | 84% |
| Mo–O | 1.743 | 1 | 0.0014 | 0.0014 | 0.0014 | 0.0015 | 0.0016 | 0.0019 | 88% |
| Mo–O | 1.744 | 1 | 0.0015 | 0.0015 | 0.0016 | 0.0016 | 0.0019 | 0.0022 | 84% |
| Mo–O | 1.757 | 1 | 0.0015 | 0.0015 | 0.0015 | 0.0015 | 0.0017 | 0.0020 | 86% |
| Mo–O | 1.759 | 1 | 0.0014 | 0.0015 | 0.0015 | 0.0015 | 0.0017 | 0.0020 | 86% |
| Mo–O | 1.766 | 1 | 0.0016 | 0.0016 | 0.0016 | 0.0017 | 0.0020 | 0.0023 | 81% |
| Mo–O | 1.776 | 1 | 0.0016 | 0.0016 | 0.0016 | 0.0017 | 0.0020 | 0.0023 | 81% |
| Mo–O | 1.778 | 1 | 0.0016 | 0.0016 | 0.0016 | 0.0017 | 0.0020 | 0.0023 | 80% |
| Mo–O | 1.788 | 1 | 0.0016 | 0.0017 | 0.0017 | 0.0019 | 0.0022 | 0.0026 | 81% |
| Mo–O | 1.790 | 1 | 0.0016 | 0.0016 | 0.0016 | 0.0018 | 0.0020 | 0.0024 | 78% |
| Mo–O | 1.819 | 1 | 0.0017 | 0.0017 | 0.0018 | 0.0019 | 0.0022 | 0.0026 | 77% |
| Mo–O | 1.821 | 1 | 0.0017 | 0.0018 | 0.0018 | 0.0020 | 0.0024 | 0.0028 | 80% |
| Mo–O | 1.841 | 1 | 0.0018 | 0.0018 | 0.0019 | 0.0022 | 0.0026 | 0.0031 | 76% |
| Mo–O | 1.847 | 1 | 0.0018 | 0.0018 | 0.0019 | 0.0021 | 0.0025 | 0.0030 | 80% |
| Mo–O | 1.848 | 1 | 0.0020 | 0.0020 | 0.0022 | 0.0025 | 0.0030 | 0.0037 | 71% |
| Mo–O | 1.871 | 1 | 0.0019 | 0.0020 | 0.0022 | 0.0025 | 0.0031 | 0.0038 | 68% |
| Mo–O | 1.919 | 1 | 0.0023 | 0.0024 | 0.0027 | 0.0033 | 0.0042 | 0.0053 | 65% |
| Mo–O | 1.922 | 1 | 0.0021 | 0.0021 | 0.0022 | 0.0025 | 0.0031 | 0.0038 | 74% |
| Sn–O | 2.001 | 1 | 0.0020 | 0.0020 | 0.0023 | 0.0027 | 0.0034 | 0.0042 | 68% |
| Sn–O | 2.030 | 1 | 0.0023 | 0.0023 | 0.0026 | 0.0030 | 0.0038 | 0.0048 | 66% |
| Sn–O | 2.040 | 1 | 0.0023 | 0.0023 | 0.0026 | 0.0031 | 0.0040 | 0.0050 | 63% |
| Sn–O | 2.047 | 1 | 0.0024 | 0.0025 | 0.0027 | 0.0032 | 0.0041 | 0.0051 | 63% |
| Sn–O | 2.071 | 1 | 0.0025 | 0.0026 | 0.0030 | 0.0035 | 0.0046 | 0.0058 | 59% |
| Sn–O | 2.072 | 1 | 0.0026 | 0.0027 | 0.0031 | 0.0038 | 0.0050 | 0.0064 | 61% |
| Sn–O | 2.074 | 1 | 0.0025 | 0.0027 | 0.0032 | 0.0038 | 0.0051 | 0.0064 | 61% |
| Sn–O | 2.075 | 1 | 0.0024 | 0.0025 | 0.0029 | 0.0035 | 0.0046 | 0.0057 | 60% |
| Sn–O | 2.099 | 1 | 0.0026 | 0.0028 | 0.0032 | 0.0040 | 0.0053 | 0.0067 | 58% |
| Sn–O | 2.110 | 1 | 0.0026 | 0.0028 | 0.0034 | 0.0043 | 0.0057 | 0.0073 | 60% |
| Sn–O | 2.138 | 1 | 0.0028 | 0.0031 | 0.0040 | 0.0051 | 0.0070 | 0.0090 | 49% |
| Sn–O | 2.205 | 1 | 0.0031 | 0.0035 | 0.0049 | 0.0065 | 0.0090 | 0.0117 | 41% |

Where a shell is narrow, a measurement sees its thermal σ² and the static variance of its lengths added together. By kind, and split at any gap of over 0.2 Å, these are:

| Pair | Contacts in the primitive cell | Mean length (Å) | Static variance (Å²) | Thermal σ² at 20 K (Å²) | At 300 K | Range of lengths (Å) | Range of σ² at 300 K |
| --- | --- | --- | --- | --- | --- | --- | --- |
| Sr–O | 28 | 2.674 | 0.0557 | 0.0048 | 0.0133 | 2.369 to 3.119 | 0.0048 to 0.0327 |
| Mo–O | 24 | 1.786 | 0.0038 | 0.0016 | 0.0018 | 1.685 to 1.922 | 0.0013 to 0.0033 |
| Sn–O | 12 | 2.080 | 0.0027 | 0.0025 | 0.0039 | 2.001 to 2.205 | 0.0027 to 0.0065 |

### Pair distribution

Every pair within 13.5 Å adds a Gaussian of variance σ² at its distance. With ρᵢⱼ(r) the pairs of two elements per Å and per atom, each counted from both of its atoms, ρ the atoms per Å³ and w an element's weight, G(r) = Σ wᵢ·wⱼ·ρᵢⱼ(r)/(⟨w⟩²·r) − 4πr·ρ. Here ρ = 1/12.631. For X-rays w is taken as the atomic number, and for neutrons it is the natural element's scattering length in pymatgen's table. At 300 K, in 1/Å²:

| r (Å) | X-rays | neutrons |
| --- | --- | --- |
| 1.20 | −1.19 | −1.19 |
| 1.30 | −1.29 | −1.29 |
| 1.40 | −1.39 | −1.39 |
| 1.50 | −1.49 | −1.49 |
| 1.60 | −1.56 | −1.56 |
| 1.70 | 0.76 | 0.89 |
| 1.80 | 1.24 | 1.40 |
| 1.90 | −0.76 | −0.72 |
| 2.00 | −0.06 | −0.25 |
| 2.10 | 0.84 | 0.62 |
| 2.20 | −0.69 | −0.71 |
| 2.30 | −1.47 | −1.39 |
| 2.40 | −1.20 | −0.80 |
| 2.50 | −0.95 | 0.00 |
| 2.60 | −1.14 | 1.04 |
| 2.70 | −1.13 | 3.00 |
| 2.80 | −1.50 | 2.25 |
| 2.90 | −2.02 | 0.31 |
| 3.00 | −2.25 | −0.55 |
| 3.10 | −1.78 | −0.83 |
| 3.20 | −1.63 | −1.05 |
| 3.30 | −0.02 | −0.79 |
| 3.40 | 0.45 | −0.67 |
| 3.50 | 0.78 | −0.57 |
| 3.60 | 2.07 | −0.37 |
| 3.70 | 5.36 | 0.62 |
| 3.80 | 4.97 | 0.93 |
| 3.90 | 3.03 | 0.32 |
| 4.00 | 1.48 | −0.23 |
| 4.10 | 0.22 | −0.53 |
| 4.20 | −0.36 | −0.64 |
| 4.30 | −0.80 | −0.73 |
| 4.40 | −0.90 | −0.70 |
| 4.50 | −0.55 | −0.24 |
| 4.60 | 0.04 | 0.51 |
| 4.70 | 0.53 | 1.17 |
| 4.80 | 0.98 | 1.77 |
| 4.90 | 0.99 | 1.76 |
| 5.00 | −0.13 | 1.14 |
| 5.10 | −1.36 | 0.58 |
| 5.20 | −2.24 | −0.10 |
| 5.30 | −2.32 | −0.73 |
| 5.40 | −1.52 | −0.87 |
| 5.50 | −0.74 | −0.70 |
| 5.60 | −0.08 | −0.17 |
| 5.70 | 0.73 | 0.29 |
| 5.80 | 1.61 | 0.45 |
| 5.90 | 1.00 | 0.18 |
| 6.00 | −0.38 | −0.31 |
| 6.10 | −0.78 | −0.64 |
| 6.20 | −1.39 | −1.09 |
| 6.30 | −1.77 | −1.46 |
| 6.40 | −1.29 | −1.45 |
| 6.50 | −0.49 | −1.08 |
| 6.60 | −0.13 | −0.72 |
| 6.70 | −0.57 | −0.68 |
| 6.80 | −0.34 | −0.42 |
| 6.90 | 0.41 | 0.20 |
| 7.00 | 0.18 | 0.71 |
| 7.10 | −0.42 | 1.03 |
| 7.20 | −0.04 | 1.53 |
| 7.30 | 1.63 | 2.23 |
| 7.40 | 3.02 | 2.57 |
| 7.50 | 2.26 | 1.84 |
| 7.60 | 1.70 | 0.71 |
| 7.70 | 2.36 | 0.02 |
| 7.80 | 2.28 | −0.50 |
| 7.90 | 0.77 | −0.98 |
| 8.00 | −0.73 | −1.03 |

### Kinetic energies and isotopes

An atom's kinetic energy K is half of its share of every mode's energy, and its mean force constant is its mass times its mean square angular frequency. K exceeds the classical 3kT/2 by an amount that, when hot, goes as the force constant over the mass, so among one element's sites the stiffest draws the heavy isotopes most. Modes too soft to count elsewhere are given their classical energy here. For a nominal isotope one unit heavier than the element's mean mass m, whether or not it has one, ln β = (K/kT − 3/2)/(m + 1), to first order in the mass. For the first site below at 300 K that is (56.395/25.852 − 1.5)/(16.00 + 1) = 40.09×10⁻³. Between two phases at equilibrium the difference of their 1000 ln β is the vibrational part of the fractionation, per thousand. In the heaviest elements the nucleus's size matters more.

| Element | Atoms | Nearest neighbour (Å) | K at 20 K (meV) | K at 300 K | K at 600 K | Force constant (N/m) | 1000 ln β at 300 K | At 600 K |
| --- | --- | --- | --- | --- | --- | --- | --- | --- |
| O | 1 | 1.743 | 41.618 | 56.395 | 87.683 | 273 | 40.09 | 11.52 |
| O | 1 | 1.922 | 42.579 | 54.861 | 86.319 | 230 | 36.60 | 9.97 |
| O | 1 | 1.766 | 42.001 | 55.701 | 87.106 | 255 | 38.51 | 10.87 |
| O | 1 | 1.685 | 43.587 | 58.915 | 89.525 | 328 | 45.82 | 13.62 |
| O | 1 | 1.848 | 43.950 | 55.990 | 87.051 | 250 | 39.17 | 10.80 |
| O | 1 | 1.790 | 45.078 | 57.474 | 88.117 | 282 | 42.54 | 12.02 |
| O | 1 | 1.729 | 42.820 | 57.198 | 88.210 | 288 | 41.91 | 12.12 |
| O | 1 | 1.788 | 42.303 | 55.702 | 87.059 | 253 | 38.51 | 10.81 |
| O | 1 | 1.733 | 42.182 | 56.760 | 87.917 | 279 | 40.92 | 11.79 |
| O | 1 | 1.847 | 37.260 | 52.738 | 85.307 | 205 | 31.77 | 8.82 |
| O | 1 | 2.047 | 41.980 | 54.060 | 85.810 | 216 | 34.77 | 9.39 |
| O | 1 | 1.778 | 43.800 | 56.698 | 87.686 | 270 | 40.78 | 11.53 |
| O | 1 | 2.072 | 41.245 | 53.555 | 85.524 | 208 | 33.63 | 9.07 |
| O | 1 | 1.821 | 40.602 | 54.732 | 86.470 | 237 | 36.30 | 10.14 |
| O | 1 | 1.721 | 41.056 | 56.918 | 88.154 | 288 | 41.28 | 12.06 |
| O | 1 | 1.819 | 44.428 | 56.685 | 87.554 | 265 | 40.75 | 11.38 |
| O | 1 | 1.723 | 42.840 | 56.887 | 87.970 | 280 | 41.21 | 11.85 |
| O | 1 | 1.757 | 42.530 | 56.242 | 87.473 | 265 | 39.74 | 11.28 |
| O | 1 | 1.919 | 41.245 | 54.280 | 86.058 | 224 | 35.27 | 9.67 |
| O | 1 | 2.071 | 42.452 | 54.533 | 86.106 | 224 | 35.85 | 9.73 |
| O | 1 | 1.734 | 43.263 | 57.386 | 88.279 | 289 | 42.34 | 12.20 |
| O | 1 | 2.033 | 42.131 | 54.181 | 85.890 | 218 | 35.05 | 9.48 |
| O | 1 | 1.739 | 40.607 | 55.950 | 87.460 | 267 | 39.08 | 11.27 |
| O | 1 | 1.759 | 42.418 | 56.772 | 87.846 | 276 | 40.95 | 11.71 |
| O | 1 | 1.776 | 43.743 | 56.556 | 87.554 | 266 | 40.45 | 11.38 |
| O | 1 | 1.744 | 42.627 | 56.303 | 87.504 | 266 | 39.88 | 11.32 |
| O | 1 | 1.871 | 44.072 | 56.125 | 87.142 | 253 | 39.47 | 10.91 |
| O | 1 | 1.841 | 43.106 | 56.388 | 87.474 | 264 | 40.07 | 11.28 |
| Sr | 1 | 2.369 | 14.027 | 40.833 | 78.605 | 147 | 0.90 | 0.23 |
| Sr | 1 | 2.486 | 11.217 | 40.054 | 78.204 | 91 | 0.56 | 0.14 |
| Sr | 1 | 2.447 | 13.046 | 40.506 | 78.435 | 123 | 0.75 | 0.19 |
| Mo | 1 | 1.723 | 26.356 | 47.144 | 82.200 | 738 | 3.34 | 0.93 |
| Mo | 1 | 1.776 | 27.815 | 47.948 | 82.641 | 807 | 3.66 | 1.01 |
| Mo | 1 | 1.733 | 26.628 | 47.529 | 82.450 | 781 | 3.49 | 0.98 |
| Mo | 1 | 1.685 | 26.493 | 48.030 | 82.795 | 841 | 3.69 | 1.05 |
| Mo | 1 | 1.721 | 26.794 | 48.148 | 82.865 | 852 | 3.74 | 1.06 |
| Mo | 1 | 1.744 | 26.027 | 46.785 | 81.964 | 698 | 3.19 | 0.88 |
| Mo | 1 | 1.729 | 26.490 | 47.389 | 82.369 | 768 | 3.44 | 0.96 |
| Sn | 1 | 2.001 | 17.964 | 42.259 | 79.361 | 344 | 1.12 | 0.29 |
| Sn | 1 | 2.030 | 18.200 | 42.459 | 79.474 | 367 | 1.19 | 0.31 |

## Limits

The motion is harmonic, so the peaks are symmetric. These values have no error bar of their own. With the force constants interpolated between the supercell's own wave vectors, ordering F1-1 has imaginary modes down to 0.75i THz, which are left out of any sum that meets them. At q = (−5/29, 2/29, 2/29) in the conventional cell's reciprocal axes, interpolation gives 0.75i THz, and a supercell that holds that wave vector gives 0.64 THz. So that mode is an artefact of the interpolation. False softness tends to overstate the atoms' thermal motion, and makes other values that hang on the lowest modes less sure. No separate long-range electric term is added to the phonons, so the splitting of longitudinal from transverse optical modes is missing at Γ and rough near it.
